# The melt: density, structure, diffusion, conductivity and viscosity: ZrBClO3, polymorph S1

The nominal charges in ZrBClO3 are Zr +4, B +3, Cl -1 and O -2.

Classical molecular dynamics of the melt in a learned interatomic potential, with diffusion from mean squared displacements and viscosity from the Green–Kubo relation. A melt has no memory of a polymorph, so this holds for the composition. The box holds 288 atoms for 82 ps, so the melt cannot part into two liquids or lose a gas as a real one might, and diffusion in so small a box is somewhat too slow. The nuclei are classical, and the potential has no explicit electrons.

A box of 288 atoms was melted at 2960 K and drawn out into a cube. Copies were run at 1.05, 1.2 and 1.35 times 2160 K, from which a slab of polymorph S1 showed signs of melting beside its melt in the runs on the crystal. The melting point may lie well below that. Each settled for 12 ps and was measured for 20 ps at zero pressure, and then ran for 50 ps at its mean volume with a weak thermostat. The time step was 2 fs.

A run is left out if it swelled to over 2.5 times the volume of the crystal at rest, as when something boils off, or if its volume drifted steadily by over 6% from the first three tenths of the measured stretch to the last three. So is any run hotter than one that swelled.

| T (K) | Volume over the crystal's | Drift (%) | Kept |
| --- | --- | --- | --- |
| 2270 | 1.32 ± 0.01 | 1.4 | yes |
| 2590 | 1.53 ± 0.05 | 6.5 | yes |
| 2920 | 1.49 ± 0.06 | -4.5 | yes |

At 2590 and 2920 K the volume still changed by over 3%, so the values there are rough.

## Density and heat capacity

The enthalpy is measured from the crystal at rest, whose volume is 14.95 Å³ per atom. Errors are from five blocks, and are doubled, since a melt's blocks are correlated. The density is 1.66054 × 30.913/V, where 30.913 is the mean atomic mass.

| T set (K) | T found (K) | Enthalpy (meV/atom) | V (Å³/atom) | Density (g/cm³) |
| --- | --- | --- | --- | --- |
| 2270 | 2306 | 831.4 ± 4.8 | 19.72 ± 0.17 | 2.604 ± 0.022 |
| 2590 | 2608 | 948.7 ± 10.7 | 22.88 ± 0.71 | 2.243 ± 0.070 |
| 2920 | 2907 | 1040.9 ± 10.8 | 22.30 ± 0.86 | 2.302 ± 0.089 |

A melt that is still settling, or boiling, shows a drift. These are successive tenths of each measured stretch, as the enthalpy and V.

| Tenth | 2270 K | 2590 K | 2920 K |
| --- | --- | --- | --- |
| 1 | 811.5, 19.04 | 937.5, 21.69 | 1049.2, 23.29 |
| 2 | 846.9, 19.83 | 962.7, 21.25 | 1034.6, 22.80 |
| 3 | 850.2, 19.95 | 951.4, 22.87 | 1040.1, 23.46 |
| 4 | 830.1, 19.79 | 936.2, 23.77 | 1039.8, 22.36 |
| 5 | 836.7, 19.97 | 935.3, 23.86 | 1054.8, 22.86 |
| 6 | 818.0, 19.54 | 927.9, 22.75 | 1061.7, 21.78 |
| 7 | 820.4, 19.41 | 955.9, 22.53 | 1019.2, 20.07 |
| 8 | 834.4, 19.84 | 970.9, 24.05 | 1029.2, 21.26 |
| 9 | 830.1, 19.95 | 971.7, 23.77 | 1048.4, 22.23 |
| 10 | 835.3, 19.83 | 937.8, 22.29 | 1032.0, 22.91 |

A straight line's slope is Σ (T − T̄) y / Σ (T − T̄)², with the temperatures found, and its error is from the points' errors or their scatter, whichever is larger. With y = ln V the expansion is 37.14/180602 = 206 ± 167 × 10⁻⁶/K, and with y the enthalpy the heat capacity is 62979/180602 = 0.3487 meV/K per atom, or 4.05 ± 0.27 k.

## Structure

g(r) is the density of one element's atoms at a distance r from another's, over their mean density. It was gathered in steps of 0.05 Å, and is printed in steps of 0.1 Å from the first that isn't empty.

At 2270 K:

| r (Å) | B–B | B–O | B–Cl | B–Zr | O–O | O–Cl | O–Zr | Cl–Cl | Cl–Zr | Zr–Zr |
| --- | --- | --- | --- | --- | --- | --- | --- | --- | --- | --- |
| 1.15 | 0 | 0.61 | 0 | 0 | 0 | 0 | 0 | 0 | 0 | 0 |
| 1.25 | 0 | 8.85 | 0 | 0 | 0 | 0 | 0 | 0 | 0 | 0 |
| 1.35 | 0 | 19.41 | 0 | 0 | 0 | 0 | 0 | 0 | 0 | 0 |
| 1.45 | 0 | 12.23 | 0.01 | 0 | 0 | 0 | 0 | 0 | 0 | 0 |
| 1.55 | 0 | 3.71 | 0.04 | 0 | 0 | 0 | 0 | 0 | 0 | 0 |
| 1.65 | 0 | 0.86 | 0.59 | 0 | 0 | 0 | 0.05 | 0 | 0 | 0 |
| 1.75 | 0 | 0.24 | 1.00 | 0 | 0 | 0 | 0.93 | 0 | 0 | 0 |
| 1.85 | 0.06 | 0.09 | 0.82 | 0 | 0 | 0 | 4.28 | 0 | 0 | 0 |
| 1.95 | 0.07 | 0.05 | 0.46 | 0 | 0.01 | 0 | 6.94 | 0 | 0 | 0 |
| 2.05 | 0.19 | 0.04 | 0.16 | 0 | 0.11 | 0 | 6.13 | 0 | 0.04 | 0 |
| 2.15 | 0.73 | 0.05 | 0.18 | 0 | 0.63 | 0 | 4.21 | 0 | 0.45 | 0 |
| 2.25 | 1.73 | 0.06 | 0.11 | 0.05 | 1.76 | 0.01 | 2.57 | 0 | 1.80 | 0 |
| 2.35 | 3.20 | 0.10 | 0.07 | 0.09 | 2.88 | 0.04 | 1.51 | 0 | 3.22 | 0 |
| 2.45 | 3.83 | 0.16 | 0.09 | 0.32 | 3.10 | 0.15 | 0.96 | 0.02 | 3.46 | 0 |
| 2.55 | 3.54 | 0.27 | 0.13 | 0.72 | 2.24 | 0.33 | 0.64 | 0.05 | 2.88 | 0 |
| 2.65 | 2.66 | 0.38 | 0.23 | 1.10 | 1.61 | 0.60 | 0.47 | 0.15 | 2.01 | 0 |
| 2.75 | 1.62 | 0.53 | 0.22 | 1.21 | 1.45 | 0.82 | 0.35 | 0.33 | 1.66 | 0.02 |
| 2.85 | 0.67 | 0.68 | 0.35 | 1.53 | 1.40 | 1.12 | 0.28 | 0.61 | 1.12 | 0.03 |
| 2.95 | 0.36 | 0.78 | 0.49 | 2.03 | 1.36 | 1.26 | 0.28 | 0.89 | 0.83 | 0.12 |
| 3.05 | 0.32 | 0.86 | 0.60 | 2.59 | 1.29 | 1.41 | 0.28 | 1.28 | 0.75 | 0.45 |
| 3.15 | 0.30 | 0.95 | 0.70 | 2.95 | 1.25 | 1.43 | 0.31 | 1.56 | 0.54 | 0.81 |
| 3.25 | 0.37 | 1.08 | 0.77 | 2.61 | 1.19 | 1.42 | 0.40 | 1.70 | 0.51 | 1.22 |
| 3.35 | 0.46 | 1.20 | 0.85 | 2.06 | 1.07 | 1.39 | 0.43 | 1.67 | 0.51 | 1.61 |
| 3.45 | 0.56 | 1.38 | 0.93 | 1.32 | 1.00 | 1.32 | 0.52 | 1.74 | 0.56 | 1.90 |
| 3.55 | 0.62 | 1.56 | 1.05 | 0.81 | 0.92 | 1.23 | 0.64 | 1.74 | 0.55 | 2.23 |
| 3.65 | 0.67 | 1.61 | 1.13 | 0.64 | 0.88 | 1.14 | 0.77 | 1.59 | 0.60 | 2.40 |
| 3.75 | 0.80 | 1.46 | 1.19 | 0.47 | 0.83 | 1.05 | 0.87 | 1.52 | 0.63 | 2.48 |
| 3.85 | 0.85 | 1.30 | 1.25 | 0.51 | 0.87 | 1.00 | 1.02 | 1.30 | 0.69 | 2.19 |
| 3.95 | 0.93 | 1.16 | 1.29 | 0.51 | 0.89 | 0.98 | 1.14 | 1.28 | 0.79 | 1.68 |
| 4.05 | 0.90 | 1.12 | 1.34 | 0.49 | 0.91 | 0.92 | 1.28 | 1.17 | 0.87 | 1.25 |
| 4.15 | 1.11 | 1.06 | 1.26 | 0.55 | 0.91 | 0.93 | 1.36 | 1.14 | 0.90 | 0.92 |
| 4.25 | 1.15 | 1.04 | 1.23 | 0.61 | 0.92 | 0.90 | 1.39 | 1.00 | 0.91 | 0.76 |
| 4.35 | 1.22 | 1.00 | 1.23 | 0.68 | 0.96 | 0.89 | 1.34 | 1.01 | 1.03 | 0.70 |
| 4.45 | 1.14 | 0.96 | 1.20 | 0.77 | 0.97 | 0.91 | 1.28 | 0.93 | 1.06 | 0.67 |
| 4.55 | 1.22 | 0.92 | 1.10 | 0.81 | 1.00 | 0.93 | 1.21 | 0.91 | 1.12 | 0.71 |
| 4.65 | 1.27 | 0.89 | 1.12 | 0.90 | 1.02 | 0.92 | 1.15 | 0.92 | 1.17 | 0.65 |
| 4.75 | 1.28 | 0.91 | 1.03 | 0.90 | 1.02 | 0.91 | 1.09 | 0.80 | 1.13 | 0.64 |
| 4.85 | 1.18 | 0.90 | 0.96 | 1.01 | 1.03 | 0.95 | 1.04 | 0.82 | 1.20 | 0.67 |
| 4.95 | 1.16 | 0.92 | 0.95 | 1.07 | 1.02 | 0.93 | 1.03 | 0.90 | 1.14 | 0.73 |
| 5.05 | 1.09 | 0.93 | 0.93 | 1.05 | 1.02 | 0.94 | 1.00 | 0.90 | 1.16 | 0.69 |
| 5.15 | 1.00 | 0.95 | 0.92 | 1.11 | 1.03 | 0.93 | 0.98 | 0.87 | 1.12 | 0.85 |
| 5.25 | 0.99 | 0.95 | 0.88 | 1.12 | 1.04 | 0.96 | 0.96 | 0.88 | 1.11 | 0.81 |
| 5.35 | 0.97 | 0.96 | 0.95 | 1.19 | 1.05 | 0.98 | 0.97 | 0.92 | 1.10 | 0.91 |
| 5.45 | 0.98 | 0.95 | 0.92 | 1.20 | 1.02 | 1.00 | 0.95 | 0.91 | 1.03 | 0.93 |
| 5.55 | 0.95 | 0.97 | 0.94 | 1.17 | 1.04 | 1.02 | 0.93 | 0.94 | 1.00 | 1.06 |
| 5.65 | 0.88 | 0.96 | 0.95 | 1.09 | 1.05 | 1.03 | 0.95 | 0.91 | 1.02 | 1.09 |
| 5.75 | 0.87 | 1.00 | 0.98 | 1.02 | 1.01 | 1.04 | 0.93 | 0.98 | 1.02 | 1.11 |
| 5.85 | 0.91 | 1.00 | 0.94 | 1.05 | 1.01 | 1.05 | 0.96 | 0.97 | 1.00 | 1.10 |
| 5.95 | 0.94 | 1.01 | 0.95 | 1.05 | 1.01 | 1.04 | 0.95 | 1.00 | 0.94 | 1.12 |

At 2590 K:

| r (Å) | B–B | B–O | B–Cl | B–Zr | O–O | O–Cl | O–Zr | Cl–Cl | Cl–Zr | Zr–Zr |
| --- | --- | --- | --- | --- | --- | --- | --- | --- | --- | --- |
| 1.05 | 0 | 0.03 | 0 | 0 | 0 | 0 | 0 | 0 | 0 | 0 |
| 1.15 | 0 | 1.53 | 0 | 0 | 0 | 0 | 0 | 0 | 0 | 0 |
| 1.25 | 0 | 11.64 | 0 | 0 | 0 | 0 | 0 | 0 | 0 | 0 |
| 1.35 | 0 | 19.87 | 0 | 0 | 0 | 0 | 0 | 0 | 0 | 0 |
| 1.45 | 0 | 12.52 | 0 | 0 | 0 | 0 | 0 | 0 | 0 | 0 |
| 1.55 | 0.01 | 4.26 | 0.07 | 0 | 0 | 0 | 0 | 0 | 0 | 0 |
| 1.65 | 0.03 | 1.14 | 0.70 | 0 | 0 | 0 | 0.14 | 0 | 0 | 0 |
| 1.75 | 0.12 | 0.34 | 1.60 | 0 | 0 | 0 | 1.32 | 0 | 0 | 0 |
| 1.85 | 0.32 | 0.15 | 1.35 | 0 | 0 | 0 | 5.00 | 0 | 0 | 0 |
| 1.95 | 0.21 | 0.07 | 0.67 | 0 | 0.01 | 0 | 7.79 | 0 | 0 | 0 |
| 2.05 | 0.40 | 0.08 | 0.31 | 0 | 0.14 | 0 | 6.99 | 0 | 0.06 | 0 |
| 2.15 | 0.74 | 0.07 | 0.17 | 0.01 | 0.68 | 0 | 4.61 | 0 | 0.66 | 0 |
| 2.25 | 1.75 | 0.10 | 0.10 | 0.05 | 1.76 | 0.01 | 2.85 | 0 | 2.18 | 0 |
| 2.35 | 2.70 | 0.11 | 0.08 | 0.17 | 2.84 | 0.06 | 1.82 | 0.01 | 3.79 | 0 |
| 2.45 | 3.43 | 0.19 | 0.13 | 0.44 | 3.17 | 0.20 | 1.02 | 0.01 | 3.47 | 0 |
| 2.55 | 3.78 | 0.27 | 0.16 | 0.77 | 2.58 | 0.46 | 0.72 | 0.07 | 2.88 | 0 |
| 2.65 | 2.91 | 0.36 | 0.18 | 1.03 | 1.92 | 0.71 | 0.52 | 0.11 | 2.11 | 0.01 |
| 2.75 | 1.64 | 0.51 | 0.26 | 1.34 | 1.58 | 0.98 | 0.40 | 0.30 | 1.47 | 0.01 |
| 2.85 | 0.84 | 0.64 | 0.44 | 1.76 | 1.54 | 1.13 | 0.38 | 0.42 | 1.17 | 0.08 |
| 2.95 | 0.41 | 0.76 | 0.44 | 2.19 | 1.49 | 1.22 | 0.33 | 0.72 | 0.79 | 0.23 |
| 3.05 | 0.32 | 0.90 | 0.59 | 2.65 | 1.47 | 1.27 | 0.35 | 1.02 | 0.63 | 0.64 |
| 3.15 | 0.40 | 0.99 | 0.67 | 2.99 | 1.40 | 1.32 | 0.37 | 1.13 | 0.57 | 1.15 |
| 3.25 | 0.40 | 1.16 | 0.72 | 2.89 | 1.30 | 1.37 | 0.46 | 1.51 | 0.57 | 1.63 |
| 3.35 | 0.45 | 1.26 | 0.87 | 2.19 | 1.22 | 1.32 | 0.51 | 1.38 | 0.49 | 1.85 |
| 3.45 | 0.59 | 1.41 | 0.97 | 1.43 | 1.12 | 1.31 | 0.57 | 1.65 | 0.49 | 2.04 |
| 3.55 | 0.60 | 1.53 | 1.06 | 0.89 | 1.02 | 1.22 | 0.70 | 1.66 | 0.55 | 2.34 |
| 3.65 | 0.66 | 1.51 | 1.08 | 0.67 | 0.96 | 1.19 | 0.85 | 1.52 | 0.53 | 2.54 |
| 3.75 | 0.77 | 1.48 | 1.14 | 0.51 | 0.96 | 1.09 | 0.98 | 1.43 | 0.63 | 2.40 |
| 3.85 | 0.87 | 1.31 | 1.25 | 0.53 | 0.94 | 1.02 | 1.06 | 1.37 | 0.63 | 2.24 |
| 3.95 | 0.88 | 1.21 | 1.24 | 0.53 | 0.94 | 0.96 | 1.24 | 1.29 | 0.66 | 1.92 |
| 4.05 | 0.94 | 1.17 | 1.24 | 0.61 | 0.97 | 0.89 | 1.37 | 1.23 | 0.77 | 1.48 |
| 4.15 | 1.03 | 1.12 | 1.29 | 0.68 | 0.98 | 0.88 | 1.42 | 1.15 | 0.83 | 1.11 |
| 4.25 | 1.13 | 1.09 | 1.24 | 0.65 | 0.98 | 0.88 | 1.43 | 1.04 | 0.89 | 0.86 |
| 4.35 | 1.14 | 1.03 | 1.24 | 0.77 | 0.98 | 0.89 | 1.47 | 1.04 | 0.93 | 0.73 |
| 4.45 | 1.21 | 1.02 | 1.18 | 0.75 | 1.01 | 0.88 | 1.42 | 1.01 | 0.92 | 0.75 |
| 4.55 | 1.25 | 0.99 | 1.13 | 0.84 | 1.05 | 0.91 | 1.32 | 0.93 | 1.04 | 0.68 |
| 4.65 | 1.12 | 0.93 | 1.12 | 0.87 | 1.06 | 0.90 | 1.24 | 0.98 | 1.02 | 0.73 |
| 4.75 | 1.14 | 0.94 | 1.14 | 0.98 | 1.06 | 0.89 | 1.19 | 0.90 | 1.08 | 0.74 |
| 4.85 | 1.10 | 0.94 | 1.03 | 1.02 | 1.06 | 0.89 | 1.14 | 0.99 | 1.07 | 0.72 |
| 4.95 | 1.17 | 0.92 | 0.97 | 1.02 | 1.07 | 0.93 | 1.11 | 0.95 | 1.10 | 0.80 |
| 5.05 | 1.00 | 0.93 | 0.99 | 1.13 | 1.10 | 0.93 | 1.08 | 0.96 | 1.18 | 0.86 |
| 5.15 | 1.06 | 0.94 | 0.94 | 1.16 | 1.10 | 0.93 | 1.06 | 0.95 | 1.06 | 0.91 |
| 5.25 | 1.07 | 0.95 | 0.97 | 1.16 | 1.10 | 0.95 | 1.06 | 0.88 | 1.08 | 0.81 |
| 5.35 | 1.03 | 0.95 | 0.91 | 1.15 | 1.09 | 0.95 | 1.03 | 0.90 | 1.03 | 0.93 |
| 5.45 | 0.98 | 0.97 | 0.96 | 1.15 | 1.08 | 0.98 | 1.00 | 0.92 | 1.02 | 1.03 |
| 5.55 | 0.93 | 0.97 | 0.91 | 1.05 | 1.08 | 1.00 | 0.98 | 0.95 | 1.00 | 1.07 |
| 5.65 | 0.97 | 0.98 | 0.92 | 1.12 | 1.08 | 1.00 | 0.99 | 0.95 | 1.00 | 1.12 |
| 5.75 | 0.93 | 1.00 | 0.93 | 1.07 | 1.07 | 0.99 | 0.98 | 1.02 | 0.96 | 1.22 |
| 5.85 | 0.95 | 0.99 | 0.97 | 1.07 | 1.05 | 1.00 | 0.99 | 0.98 | 0.96 | 1.19 |
| 5.95 | 1.03 | 0.99 | 0.98 | 1.01 | 1.07 | 1.01 | 1.01 | 1.03 | 0.97 | 1.15 |

At 2920 K:

| r (Å) | B–B | B–O | B–Cl | B–Zr | O–O | O–Cl | O–Zr | Cl–Cl | Cl–Zr | Zr–Zr |
| --- | --- | --- | --- | --- | --- | --- | --- | --- | --- | --- |
| 1.05 | 0 | 0.01 | 0 | 0 | 0 | 0 | 0 | 0 | 0 | 0 |
| 1.15 | 0 | 2.24 | 0 | 0 | 0 | 0 | 0 | 0 | 0 | 0 |
| 1.25 | 0 | 11.99 | 0 | 0 | 0 | 0 | 0 | 0 | 0 | 0 |
| 1.35 | 0 | 17.54 | 0 | 0 | 0 | 0 | 0 | 0 | 0 | 0 |
| 1.45 | 0 | 10.83 | 0.01 | 0 | 0 | 0 | 0 | 0 | 0 | 0 |
| 1.55 | 0 | 4.11 | 0.27 | 0 | 0 | 0 | 0 | 0 | 0 | 0 |
| 1.65 | 0 | 1.35 | 0.86 | 0 | 0 | 0 | 0.19 | 0 | 0 | 0 |
| 1.75 | 0.06 | 0.46 | 1.63 | 0 | 0 | 0 | 1.63 | 0 | 0 | 0 |
| 1.85 | 0.34 | 0.24 | 1.33 | 0 | 0 | 0 | 4.98 | 0 | 0 | 0 |
| 1.95 | 0.20 | 0.10 | 0.76 | 0 | 0.02 | 0 | 7.11 | 0 | 0 | 0 |
| 2.05 | 0.45 | 0.10 | 0.43 | 0 | 0.19 | 0 | 6.14 | 0 | 0.08 | 0 |
| 2.15 | 0.77 | 0.11 | 0.25 | 0.01 | 0.70 | 0 | 4.48 | 0 | 0.75 | 0 |
| 2.25 | 1.58 | 0.13 | 0.17 | 0.07 | 1.53 | 0.02 | 2.92 | 0 | 1.97 | 0 |
| 2.35 | 2.19 | 0.17 | 0.14 | 0.28 | 2.50 | 0.07 | 1.75 | 0.01 | 3.10 | 0 |
| 2.45 | 2.65 | 0.23 | 0.15 | 0.44 | 2.85 | 0.24 | 1.21 | 0.02 | 3.18 | 0 |
| 2.55 | 2.48 | 0.32 | 0.21 | 0.77 | 2.51 | 0.51 | 0.83 | 0.08 | 2.84 | 0 |
| 2.65 | 2.00 | 0.41 | 0.26 | 1.16 | 1.96 | 0.81 | 0.58 | 0.17 | 2.00 | 0 |
| 2.75 | 1.37 | 0.51 | 0.29 | 1.49 | 1.66 | 1.04 | 0.45 | 0.36 | 1.53 | 0.02 |
| 2.85 | 0.69 | 0.62 | 0.45 | 1.88 | 1.54 | 1.12 | 0.38 | 0.58 | 1.10 | 0.10 |
| 2.95 | 0.47 | 0.76 | 0.45 | 2.32 | 1.53 | 1.30 | 0.36 | 0.82 | 0.83 | 0.29 |
| 3.05 | 0.33 | 0.90 | 0.61 | 2.78 | 1.46 | 1.29 | 0.41 | 1.01 | 0.68 | 0.56 |
| 3.15 | 0.41 | 0.95 | 0.72 | 3.01 | 1.36 | 1.34 | 0.43 | 1.22 | 0.65 | 0.92 |
| 3.25 | 0.46 | 1.07 | 0.77 | 2.80 | 1.32 | 1.34 | 0.45 | 1.34 | 0.57 | 1.18 |
| 3.35 | 0.56 | 1.23 | 0.87 | 2.27 | 1.18 | 1.27 | 0.54 | 1.54 | 0.55 | 1.58 |
| 3.45 | 0.55 | 1.34 | 0.96 | 1.61 | 1.10 | 1.25 | 0.62 | 1.32 | 0.58 | 2.03 |
| 3.55 | 0.73 | 1.45 | 1.04 | 1.12 | 1.04 | 1.19 | 0.75 | 1.39 | 0.58 | 2.14 |
| 3.65 | 0.79 | 1.46 | 1.11 | 0.79 | 0.96 | 1.16 | 0.83 | 1.46 | 0.57 | 2.30 |
| 3.75 | 0.80 | 1.42 | 1.11 | 0.66 | 0.95 | 1.07 | 0.94 | 1.26 | 0.65 | 2.18 |
| 3.85 | 0.86 | 1.33 | 1.24 | 0.67 | 0.93 | 1.07 | 1.09 | 1.28 | 0.66 | 2.09 |
| 3.95 | 0.97 | 1.27 | 1.29 | 0.66 | 0.95 | 0.97 | 1.19 | 1.25 | 0.80 | 1.74 |
| 4.05 | 1.03 | 1.23 | 1.26 | 0.67 | 0.92 | 0.97 | 1.32 | 1.22 | 0.72 | 1.43 |
| 4.15 | 1.01 | 1.15 | 1.20 | 0.66 | 0.97 | 0.92 | 1.37 | 1.17 | 0.85 | 1.06 |
| 4.25 | 1.09 | 1.15 | 1.17 | 0.69 | 0.94 | 0.90 | 1.41 | 1.09 | 0.92 | 0.95 |
| 4.35 | 1.14 | 1.08 | 1.17 | 0.71 | 0.97 | 0.91 | 1.36 | 1.02 | 0.97 | 0.82 |
| 4.45 | 1.09 | 1.04 | 1.14 | 0.80 | 0.97 | 0.91 | 1.32 | 0.99 | 1.02 | 0.72 |
| 4.55 | 1.14 | 1.01 | 1.09 | 0.84 | 1.00 | 0.92 | 1.24 | 0.89 | 1.09 | 0.71 |
| 4.65 | 1.17 | 0.97 | 1.04 | 0.86 | 1.03 | 0.89 | 1.19 | 0.91 | 1.06 | 0.68 |
| 4.75 | 1.08 | 0.98 | 1.06 | 0.96 | 1.06 | 0.92 | 1.13 | 0.96 | 1.08 | 0.74 |
| 4.85 | 1.14 | 0.92 | 1.04 | 1.00 | 1.04 | 0.91 | 1.11 | 0.90 | 1.11 | 0.78 |
| 4.95 | 1.22 | 0.95 | 1.04 | 1.02 | 1.05 | 0.93 | 1.03 | 0.96 | 1.14 | 0.79 |
| 5.05 | 1.07 | 0.96 | 0.98 | 1.06 | 1.08 | 0.93 | 1.02 | 0.92 | 1.08 | 0.80 |
| 5.15 | 1.04 | 0.96 | 0.95 | 1.02 | 1.05 | 0.96 | 1.01 | 0.92 | 1.09 | 0.80 |
| 5.25 | 1.12 | 0.95 | 0.93 | 1.12 | 1.09 | 0.97 | 0.97 | 0.93 | 1.04 | 0.86 |
| 5.35 | 1.06 | 0.98 | 0.91 | 1.08 | 1.07 | 0.98 | 1.01 | 0.88 | 1.08 | 0.93 |
| 5.45 | 1.04 | 0.95 | 0.96 | 1.11 | 1.07 | 1.01 | 0.96 | 0.92 | 1.05 | 0.98 |
| 5.55 | 1.00 | 0.97 | 0.94 | 1.09 | 1.05 | 1.00 | 0.96 | 0.93 | 1.03 | 1.02 |
| 5.65 | 0.98 | 0.98 | 0.99 | 1.06 | 1.05 | 1.03 | 0.95 | 0.88 | 1.03 | 1.06 |
| 5.75 | 0.98 | 0.99 | 0.91 | 1.07 | 1.02 | 1.01 | 0.95 | 0.91 | 1.01 | 1.12 |
| 5.85 | 0.96 | 0.98 | 0.95 | 1.03 | 1.04 | 1.03 | 0.95 | 1.02 | 0.94 | 1.14 |
| 5.95 | 0.99 | 1.00 | 0.92 | 1.02 | 1.02 | 1.03 | 0.96 | 0.94 | 0.96 | 1.16 |

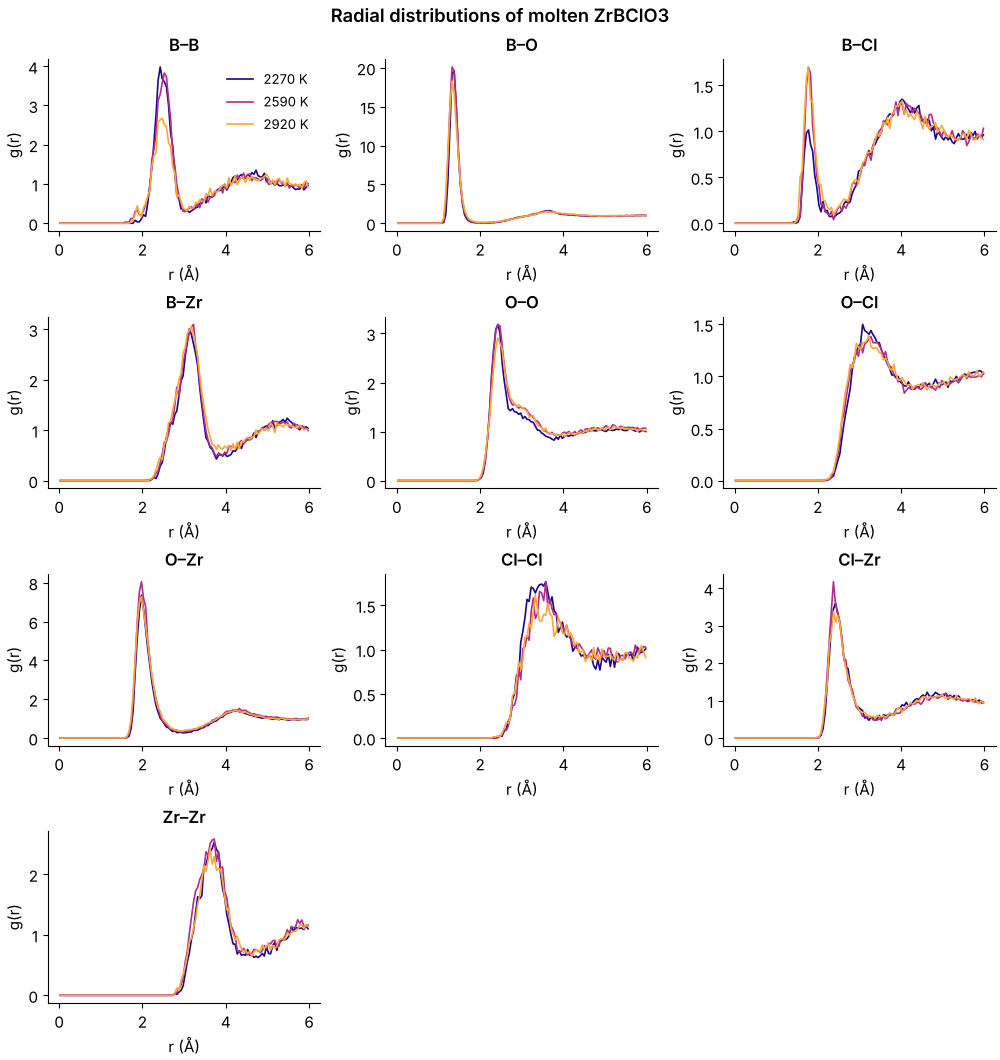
The radial distribution of each pair of elements in molten ZrBClO3, at 2270, 2590 and 2920 K.

The number of neighbours is the integral of 4πr²ρ g(r) out to the minimum after the first peak, on the finer steps. A peak under 0.8 doesn't count, and a pair is left out unless g(r), smoothed, then falls to under 1 and under 0.6 of the peak within the range gathered.

| T (K) | Pair | Peak (Å) | Height | Minimum (Å) | Of the second round the first | Of the first round the second |
| --- | --- | --- | --- | --- | --- | --- |
| 2270 | B–B | 2.43 | 4.0 | 3.15 | 1.28 | 1.28 |
| 2590 | B–B | 2.53 | 3.8 | 3.05 | 1.11 | 1.11 |
| 2920 | B–B | 2.48 | 2.7 | 3.10 | 0.91 | 0.91 |
| 2270 | B–O | 1.38 | 19.6 | 2.05 | 2.81 | 0.94 |
| 2590 | B–O | 1.33 | 20.1 | 2.10 | 2.70 | 0.90 |
| 2920 | B–O | 1.33 | 18.3 | 2.05 | 2.62 | 0.87 |
| 2270 | B–Cl | 1.78 | 1.0 | 2.40 | 0.13 | 0.13 |
| 2590 | B–Cl | 1.78 | 1.7 | 2.40 | 0.16 | 0.16 |
| 2920 | B–Cl | 1.78 | 1.7 | 2.40 | 0.19 | 0.19 |
| 2270 | B–Zr | 3.12 | 3.0 | 3.85 | 2.16 | 2.16 |
| 2590 | B–Zr | 3.23 | 3.1 | 3.90 | 2.02 | 2.02 |
| 2920 | B–Zr | 3.18 | 3.1 | 3.95 | 2.28 | 2.28 |
| 2270 | O–O | 2.43 | 3.2 | 3.80 | 6.47 | 6.47 |
| 2590 | O–O | 2.43 | 3.2 | 3.90 | 6.49 | 6.49 |
| 2920 | O–O | 2.43 | 2.9 | 4.05 | 7.15 | 7.15 |
| 2270 | O–Zr | 1.98 | 7.4 | 3.00 | 1.39 | 4.18 |
| 2590 | O–Zr | 1.98 | 8.1 | 3.00 | 1.37 | 4.11 |
| 2920 | O–Zr | 1.98 | 7.3 | 2.95 | 1.37 | 4.10 |
| 2270 | Cl–Cl | 3.58 | 1.8 | 4.80 | 3.78 | 3.78 |
| 2590 | Cl–Cl | 3.58 | 1.8 | 5.30 | 4.27 | 4.27 |
| 2270 | Cl–Zr | 2.43 | 3.6 | 3.35 | 1.41 | 1.41 |
| 2590 | Cl–Zr | 2.38 | 4.2 | 3.45 | 1.31 | 1.31 |
| 2920 | Cl–Zr | 2.38 | 3.4 | 3.40 | 1.27 | 1.27 |
| 2270 | Zr–Zr | 3.73 | 2.5 | 4.75 | 3.54 | 3.54 |
| 2590 | Zr–Zr | 3.73 | 2.6 | 4.60 | 3.15 | 3.15 |
| 2920 | Zr–Zr | 3.62 | 2.4 | 4.65 | 3.09 | 3.09 |

## Diffusion

The mean squared displacement of B, in Å²:

| Time (ps) | 2270 K | 2590 K | 2920 K |
| --- | --- | --- | --- |
| 0.1 | 0.44 | 0.58 | 0.72 |
| 0.2 | 0.82 | 1.18 | 1.48 |
| 0.3 | 1.14 | 1.74 | 2.19 |
| 0.4 | 1.41 | 2.27 | 2.86 |
| 0.7 | 2.01 | 3.60 | 4.66 |
| 1.2 | 2.81 | 5.46 | 7.32 |
| 1.9 | 3.84 | 7.78 | 10.83 |
| 3.1 | 5.52 | 11.48 | 16.90 |
| 5.0 | 8.06 | 16.79 | 26.48 |
| 7.5 | 11.53 | 23.93 | 38.21 |
| 10.0 | 14.84 | 30.41 | 49.49 |
| 12.5 | 18.21 | 36.67 | 60.60 |
| 15.0 | 21.27 | 42.94 | 70.82 |
| 17.5 | 24.82 | 49.74 | 82.09 |
| 20.0 | 27.98 | 55.66 | 90.24 |

The mean squared displacement of O, in Å²:

| Time (ps) | 2270 K | 2590 K | 2920 K |
| --- | --- | --- | --- |
| 0.1 | 0.65 | 0.82 | 0.96 |
| 0.2 | 1.10 | 1.47 | 1.76 |
| 0.3 | 1.45 | 2.04 | 2.48 |
| 0.4 | 1.76 | 2.56 | 3.15 |
| 0.7 | 2.46 | 3.87 | 4.94 |
| 1.2 | 3.35 | 5.71 | 7.59 |
| 1.9 | 4.49 | 8.03 | 11.00 |
| 3.1 | 6.25 | 11.66 | 16.80 |
| 5.0 | 9.02 | 16.94 | 25.92 |
| 7.5 | 12.68 | 23.77 | 37.45 |
| 10.0 | 16.18 | 30.19 | 48.33 |
| 12.5 | 19.67 | 37.16 | 58.85 |
| 15.0 | 23.06 | 43.85 | 68.90 |
| 17.5 | 26.71 | 50.78 | 78.76 |
| 20.0 | 29.95 | 56.16 | 87.19 |

The mean squared displacement of Cl, in Å²:

| Time (ps) | 2270 K | 2590 K | 2920 K |
| --- | --- | --- | --- |
| 0.1 | 0.86 | 1.04 | 1.18 |
| 0.2 | 1.96 | 2.53 | 2.88 |
| 0.3 | 2.83 | 3.82 | 4.38 |
| 0.4 | 3.58 | 4.97 | 5.74 |
| 0.7 | 5.51 | 7.94 | 9.32 |
| 1.2 | 8.18 | 12.18 | 14.40 |
| 1.9 | 11.76 | 17.35 | 20.84 |
| 3.1 | 17.45 | 25.51 | 31.91 |
| 5.0 | 25.83 | 38.38 | 49.19 |
| 7.5 | 36.57 | 55.41 | 72.89 |
| 10.0 | 46.95 | 71.69 | 95.72 |
| 12.5 | 57.07 | 88.35 | 117.41 |
| 15.0 | 67.72 | 106.64 | 141.00 |
| 17.5 | 78.39 | 123.11 | 164.42 |
| 20.0 | 90.79 | 140.37 | 192.66 |

The mean squared displacement of Zr, in Å²:

| Time (ps) | 2270 K | 2590 K | 2920 K |
| --- | --- | --- | --- |
| 0.1 | 0.28 | 0.33 | 0.39 |
| 0.2 | 0.61 | 0.77 | 0.92 |
| 0.3 | 0.91 | 1.19 | 1.45 |
| 0.4 | 1.17 | 1.59 | 1.96 |
| 0.7 | 1.81 | 2.64 | 3.36 |
| 1.2 | 2.62 | 4.10 | 5.35 |
| 1.9 | 3.64 | 5.92 | 7.83 |
| 3.1 | 5.27 | 8.85 | 12.15 |
| 5.0 | 7.85 | 13.00 | 18.97 |
| 7.5 | 11.14 | 18.49 | 27.34 |
| 10.0 | 14.44 | 23.53 | 35.56 |
| 12.5 | 17.53 | 28.60 | 43.62 |
| 15.0 | 20.85 | 33.42 | 51.88 |
| 17.5 | 23.88 | 38.36 | 59.75 |
| 20.0 | 26.91 | 42.08 | 68.89 |

D is a sixth of the slope between a tenth and four tenths of the run, with an error from resampling the atoms. The table has it in 10⁻⁵ cm²/s, which is a tenth of an Å²/ps.

| Element | 2270 K | 2590 K | 2920 K |
| --- | --- | --- | --- |
| B | 2.21 ± 0.25 | 4.30 ± 0.43 | 7.15 ± 0.63 |
| O | 2.33 ± 0.16 | 4.41 ± 0.25 | 6.83 ± 0.42 |
| Cl | 7.13 ± 0.62 | 11.34 ± 1.06 | 15.68 ± 1.32 |
| Zr | 2.12 ± 0.24 | 3.26 ± 0.25 | 5.50 ± 0.51 |

## Ionic conductivity

If the ions moved independently with their nominal charges, σ would be Σ N q² D / (V kT), which is 16.02 S/cm when q is in e, D in Å²/ps, V in Å³ and kT in eV. At 2270 K that is 16.02 × (48 × 3² × 0.2209 + 144 × 2² × 0.2327 + 48 × 1² × 0.7126 + 48 × 4² × 0.2121)/(5678 × 0.1956) = 6.15 S/cm. Ions that are bound in a complex move together and carry less. So the second value uses the growth of the squared total dipole, Σ q r, between 1 and 3 ps, in the place of 6 t Σ N q² D. Its error is from five blocks.

| T (K) | Independent (S/cm) | Dipole's growth over 6 t V (e²/Å ps) | Together (S/cm) |
| --- | --- | --- | --- |
| 2270 | 6.15 ± 0.34 | 1.79e-2 ± 4.55e-3 | 1.47 ± 0.37 |
| 2590 | 8.11 ± 0.33 | 1.94e-2 ± 2.54e-3 | 1.40 ± 0.18 |
| 2920 | 11.90 ± 0.53 | 4.77e-2 ± 5.59e-3 | 3.04 ± 0.36 |

## Viscosity

The viscosity is V/kT times the integral of a shear stress's correlation with itself. Five independent shear stresses were followed, each in two halves of the run, and the error is the standard error of those ten. The table has the integral in mPa s against its upper limit.

| Limit (ps) | 2270 K | 2590 K | 2920 K |
| --- | --- | --- | --- |
| 0.2 | 1.46 ± 0.09 | 1.01 ± 0.04 | 0.94 ± 0.03 |
| 0.4 | 1.89 ± 0.14 | 1.13 ± 0.08 | 1.06 ± 0.06 |
| 0.6 | 2.28 ± 0.22 | 1.25 ± 0.13 | 1.14 ± 0.08 |
| 0.8 | 2.37 ± 0.28 | 1.39 ± 0.15 | 1.31 ± 0.11 |
| 1.0 | 2.46 ± 0.33 | 1.51 ± 0.17 | 1.47 ± 0.15 |
| 1.2 | 2.43 ± 0.37 | 1.62 ± 0.18 | 1.54 ± 0.19 |
| 1.4 | 2.43 ± 0.40 | 1.65 ± 0.20 | 1.65 ± 0.21 |
| 1.6 | 2.41 ± 0.40 | 1.75 ± 0.23 | 1.67 ± 0.25 |
| 1.8 | 2.39 ± 0.42 | 1.90 ± 0.27 | 1.62 ± 0.28 |
| 2.0 | 2.45 ± 0.47 | 2.05 ± 0.31 | 1.63 ± 0.29 |
| 2.2 | 2.42 ± 0.51 | 2.15 ± 0.34 | 1.60 ± 0.31 |
| 2.4 | 2.47 ± 0.54 | 2.21 ± 0.35 | 1.54 ± 0.34 |
| 2.6 | 2.59 ± 0.55 | 2.15 ± 0.37 | 1.54 ± 0.37 |
| 2.8 | 2.68 ± 0.56 | 2.20 ± 0.40 | 1.62 ± 0.40 |
| 3.0 | 2.81 ± 0.59 | 2.17 ± 0.39 | 1.63 ± 0.43 |
| 3.2 | 2.88 ± 0.63 | 2.10 ± 0.39 | 1.62 ± 0.43 |
| 3.4 | 2.92 ± 0.68 | 2.10 ± 0.42 | 1.59 ± 0.46 |
| 3.6 | 2.96 ± 0.73 | 2.10 ± 0.41 | 1.67 ± 0.46 |
| 3.8 | 3.11 ± 0.72 | 2.08 ± 0.42 | 1.75 ± 0.47 |
| 4.0 | 3.20 ± 0.74 | 2.01 ± 0.44 | 1.86 ± 0.49 |

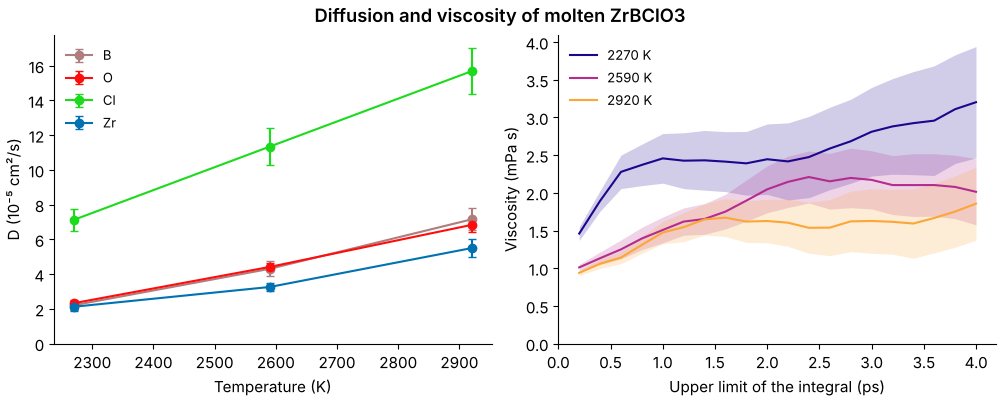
Each element's diffusion coefficient in molten ZrBClO3 against temperature (left), and the Green–Kubo integral of its shear stress with its standard error (right). Its noise grows with the limit, so a viscosity is read from the first stretch that rises by under 15%, if there is one, and leaves out any later drift.

Noise grows with the limit, so the value taken is the mean over the first stretch, from 0.6, 1, 1.4 or 2 ps to twice that, in which the integral rises by under 15%. Half that stretch's change is added to its error in quadrature. Failing such a stretch the last is used, and gives only a lower limit if the rise is larger than the error. At 2270 K it is 2.38 ± 0.31 mPa s, from 0.6 to 1.2 ps. At 2590 K it is 2.12 ± 0.38 mPa s, from 2 to 4 ps. At 2920 K it is 1.60 ± 0.24 mPa s, from 1 to 2 ps.
